# The search for the structures of KRbNb3TlO9

The nominal charges in KRbNb3TlO9 are K +1, Rb +1, Nb +5, Tl +1 and O -2. A search relaxed 29253 starts, in cells of up to 60 atoms, and found 2673 distinct states, numbered from the lowest. These energies come from a learned interatomic potential, not from DFT, and are for static structures at zero pressure. They are in meV per atom above the lowest state. A structure is given by its space group, its conventional cell in Å and degrees, and one atom of each site, with its Wyckoff position and fractional coordinates. Wave vectors and meshes refer to the primitive cell that was calculated, which isn't always the one printed. An atom's neighbours are those within 1.2 times the distance of its nearest, with each distance scaled by the two atoms' covalent radii, and any within the sum of those radii.

## The course of the search

Of the states, 1400 lie within 5 meV/atom of the lowest, 1489 within 10, 1560 within 25, 1747 within 50 and 2478 within 100. After the first search, 3 more lineages each began from starts of their own, and then all were merged. Before the merger the first search ended at 0.0 meV/atom, and the others at 0.0, +1.3 and +1.3. Of the single starts from known types or random cells, 1 relaxed straight to the lowest state, or were merged with one that did; a search can also get there by changing other states. Within 50 meV/atom of it, starts reached 1741 states, 1213 of them only once and 155 twice. By the Chao1 estimate about 4712 more in that range were missed.

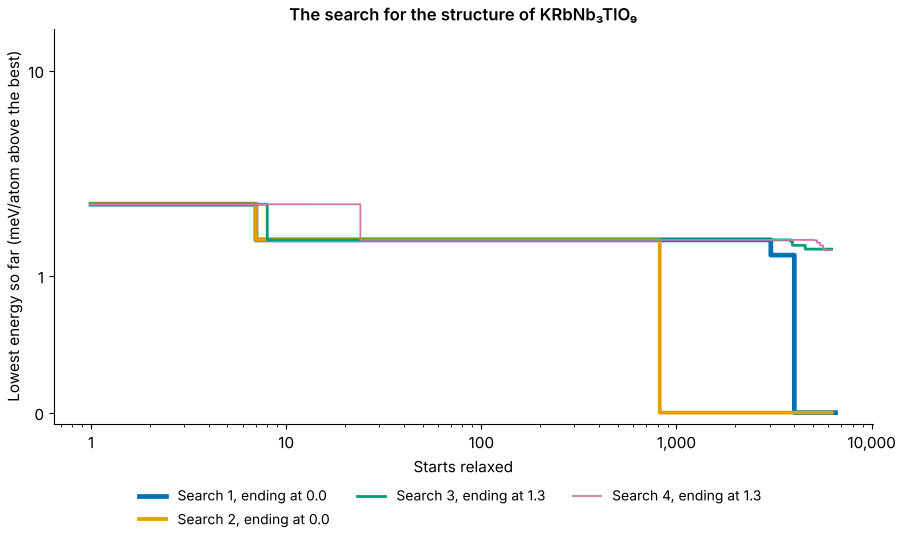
The lowest energy against the number of starts in 4 independent searches, which ended at 0.0, 0.0, 1.3 and 1.3 meV/atom above the lowest state. They were then merged, and 3,960 more starts, not shown, found nothing lower. The energy axis is linear up to 1 meV/atom and logarithmic above.

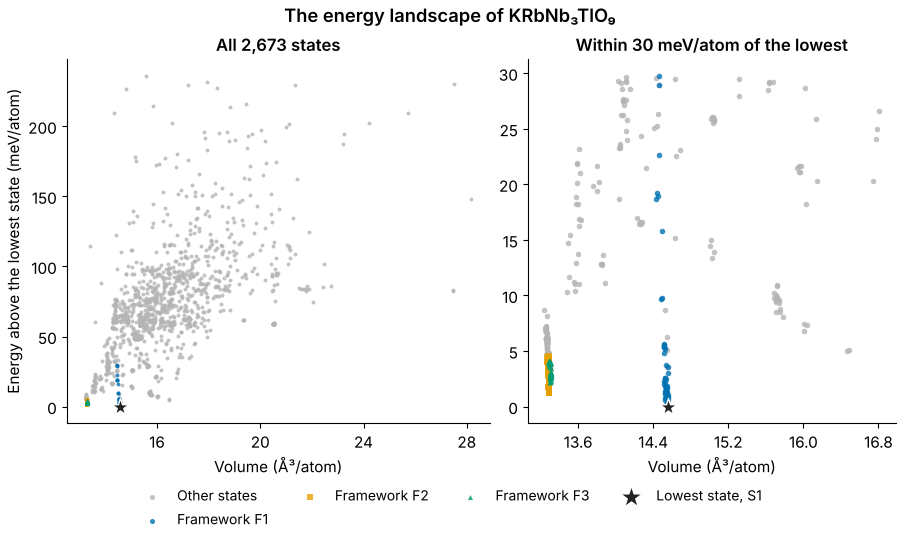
The energy and volume of the 2,673 states that the search relaxed fully, of which 1,602 lie within 30 meV/atom of the lowest. The lowest, S1, has space group Pm and 14.56 Å³/atom. Only the lower starts were followed to the end, so high states are under-counted. A framework's colour marks any state that loosely matches its geometry, in a cell of any size.

## The low-lying structures

S1, with 15 atoms in the cell that was calculated:
Pm; a 4.060, b 3.932, c 13.747, α 90.0, β 95.6, γ 90.0
K 1b 0.463 0.500 0.295
Rb 1a 0.185 0.000 0.796
Nb 1b 0.713 0.500 0.963
Nb 1a 0.939 0.000 0.150
Nb 1a 0.029 0.000 0.448
Tl 1b 0.596 0.500 0.601
O 1b 0.862 0.500 0.125
O 1b 0.718 0.500 0.832
O 1a 0.792 0.000 0.995
O 1b 0.979 0.500 0.434
O 1a 0.380 0.000 0.149
O 1a 0.933 0.000 0.285
O 1b 0.270 0.500 0.967
O 1a 0.486 0.000 0.438
O 1a 0.035 0.000 0.581
K has 12 O at 2.69–3.20 Å; Rb has 8 O at 2.81–3.30 Å; Nb has 6 O at 1.79–2.27 Å; Tl has 8 O at 2.68–3.16 Å (uncounted ones from 3.24).
Volume 14.56 Å³/atom. Energy 0.0 meV/atom.
By those neighbours, the K polyhedra share corners and faces with one another and form sheets; the Rb polyhedra share corners, edges and faces with one another and form sheets; the Nb polyhedra share corners and edges with one another and form sheets; the Tl polyhedra share corners, edges and faces with one another and form sheets. All the bonds between cations and anions together form a three-dimensional network.

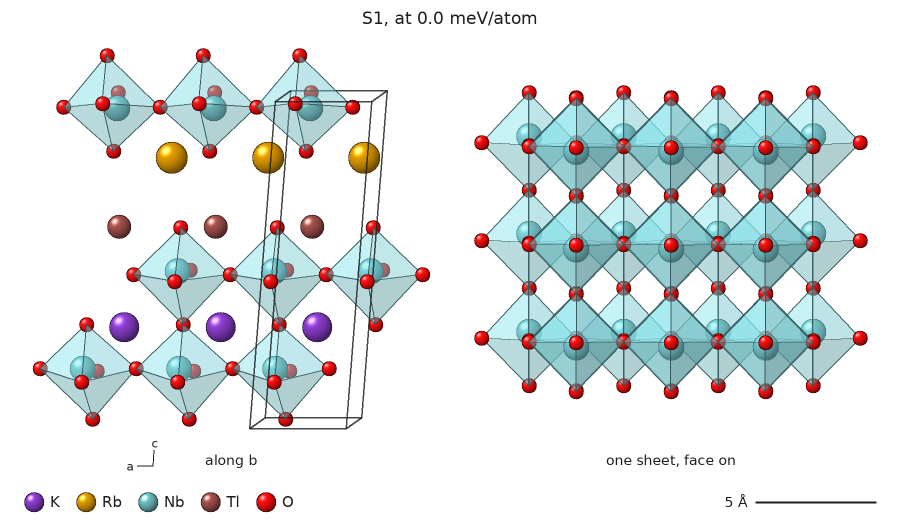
S1, at 0.0 meV/atom, seen along b (left) and as one sheet, face on (right), with its conventional cell outlined. Polyhedra are drawn round Nb, and the bonds of K, Rb and Tl are left out.

S2, with 60 atoms in the cell that was calculated:
P1; a 5.647, b 11.296, c 13.956, α 82.1, β 81.9, γ 88.1
K 0.161 0.833 0.704
K 0.660 0.583 0.704
K 0.161 0.333 0.704
K 0.661 0.083 0.704
Rb 0.299 0.152 0.205
Rb 0.762 0.632 0.388
Rb 0.803 0.907 0.203
Rb 0.801 0.404 0.204
Nb 0.371 0.939 0.035
Nb 0.600 0.803 0.849
Nb 0.204 0.106 0.551
Nb 0.868 0.688 0.037
Nb 0.100 0.553 0.849
Nb 0.704 0.853 0.551
Nb 0.368 0.437 0.037
Nb 0.600 0.303 0.849
Nb 0.204 0.604 0.551
Nb 0.870 0.189 0.036
Nb 0.100 0.053 0.849
Nb 0.705 0.355 0.550
Tl 0.249 0.877 0.398
Tl 0.251 0.379 0.396
Tl 0.314 0.659 0.195
Tl 0.747 0.126 0.400
O 0.876 0.691 0.876
O 0.305 0.901 0.167
O 0.095 0.051 0.006
O 0.969 0.737 0.568
O 0.878 0.942 0.851
O 0.669 0.838 0.715
O 0.592 0.051 0.033
O 0.973 0.987 0.560
O 0.267 0.139 0.417
O 0.375 0.441 0.876
O 0.786 0.658 0.170
O 0.596 0.802 0.005
O 0.472 0.488 0.565
O 0.378 0.692 0.851
O 0.170 0.587 0.715
O 0.093 0.798 0.034
O 0.468 0.738 0.562
O 0.771 0.881 0.417
O 0.876 0.191 0.875
O 0.303 0.401 0.168
O 0.091 0.550 0.007
O 0.972 0.237 0.568
O 0.878 0.442 0.851
O 0.669 0.338 0.715
O 0.589 0.551 0.034
O 0.971 0.487 0.562
O 0.259 0.639 0.419
O 0.375 0.941 0.876
O 0.801 0.156 0.168
O 0.596 0.302 0.005
O 0.475 0.989 0.564
O 0.378 0.192 0.851
O 0.172 0.087 0.715
O 0.095 0.300 0.032
O 0.472 0.238 0.562
O 0.773 0.382 0.417
K has 11 or 12 O at 2.67–3.22 Å (uncounted ones from 3.22); Rb has 8 or 9 O at 2.79–3.33 Å; Nb has 6 O at 1.79–2.27 Å; Tl has 8 or 9 O at 2.64–3.23 Å (uncounted ones from 3.21).
Volume 14.55 Å³/atom. Energy +0.3 meV/atom.
By those neighbours, the K polyhedra share corners and faces with one another and form sheets; the Rb polyhedra share corners, edges and faces with one another and form sheets; the Nb polyhedra share corners and edges with one another and form sheets; the Tl polyhedra share corners, edges and faces with one another and form sheets. All the bonds between cations and anions together form a three-dimensional network.

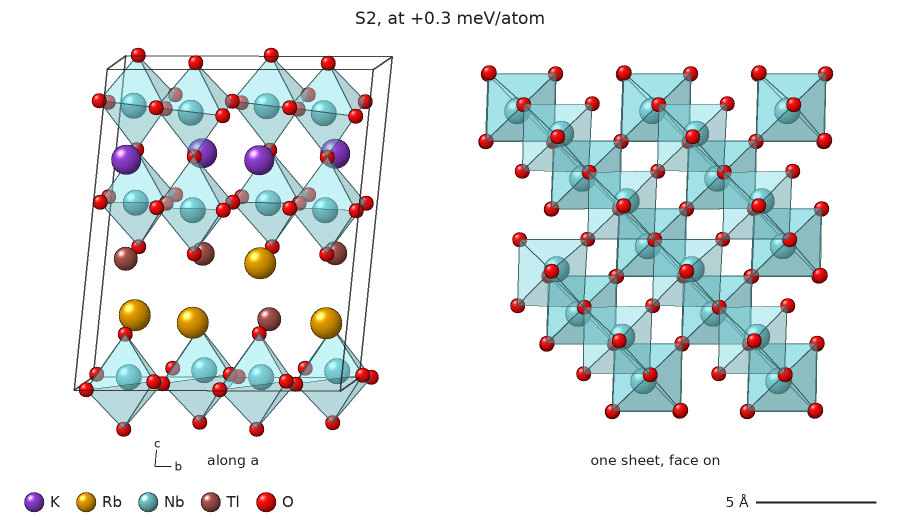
S2, at +0.3 meV/atom, seen along a (left) and as one sheet, face on (right), with its conventional cell outlined. Polyhedra are drawn round Nb, and the bonds of K, Rb and Tl are left out.

S3, with 60 atoms in the cell that was calculated:
P1; a 5.648, b 11.297, c 13.954, α 81.9, β 82.0, γ 88.1
K 0.164 0.834 0.704
K 0.663 0.582 0.705
K 0.163 0.332 0.704
K 0.664 0.084 0.704
Rb 0.304 0.148 0.205
Rb 0.807 0.902 0.205
Rb 0.261 0.387 0.389
Rb 0.809 0.405 0.203
Nb 0.375 0.938 0.036
Nb 0.604 0.803 0.849
Nb 0.208 0.106 0.550
Nb 0.872 0.687 0.037
Nb 0.104 0.552 0.850
Nb 0.707 0.855 0.552
Nb 0.372 0.436 0.039
Nb 0.603 0.303 0.850
Nb 0.207 0.603 0.553
Nb 0.874 0.188 0.038
Nb 0.103 0.053 0.849
Nb 0.706 0.355 0.551
Tl 0.251 0.873 0.399
Tl 0.755 0.631 0.396
Tl 0.312 0.663 0.198
Tl 0.753 0.125 0.399
O 0.879 0.690 0.877
O 0.311 0.898 0.168
O 0.099 0.050 0.007
O 0.976 0.740 0.566
O 0.881 0.942 0.851
O 0.674 0.838 0.715
O 0.596 0.049 0.034
O 0.974 0.989 0.561
O 0.274 0.135 0.417
O 0.379 0.441 0.877
O 0.786 0.657 0.168
O 0.600 0.801 0.004
O 0.470 0.487 0.570
O 0.382 0.692 0.852
O 0.171 0.588 0.716
O 0.098 0.797 0.035
O 0.474 0.738 0.563
O 0.768 0.887 0.418
O 0.879 0.190 0.876
O 0.311 0.400 0.171
O 0.096 0.549 0.008
O 0.973 0.239 0.565
O 0.882 0.442 0.852
O 0.673 0.337 0.716
O 0.594 0.549 0.034
O 0.970 0.489 0.562
O 0.277 0.635 0.420
O 0.379 0.940 0.876
O 0.805 0.153 0.169
O 0.600 0.301 0.007
O 0.475 0.989 0.567
O 0.381 0.192 0.852
O 0.172 0.088 0.715
O 0.098 0.299 0.035
O 0.473 0.238 0.562
O 0.757 0.390 0.418
K has 11 or 12 O at 2.67–3.22 Å (uncounted ones from 3.23); Rb has 8 or 9 O at 2.80–3.32 Å; Nb has 6 O at 1.79–2.27 Å; Tl has 7 or 8 O at 2.63–3.18 Å (uncounted ones from 3.18).
Volume 14.55 Å³/atom. Energy +0.3 meV/atom.
By those neighbours, the K polyhedra share corners and faces with one another and form sheets; the Rb polyhedra share corners, edges and faces with one another and form sheets; the Nb polyhedra share corners and edges with one another and form sheets; the Tl polyhedra share corners, edges and faces with one another and form sheets. All the bonds between cations and anions together form a three-dimensional network.

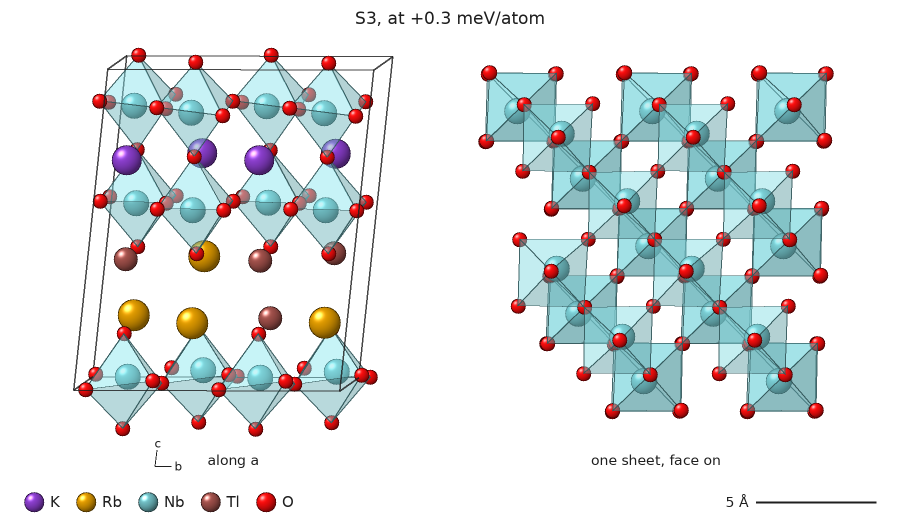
S3, at +0.3 meV/atom, seen along a (left) and as one sheet, face on (right), with its conventional cell outlined. Polyhedra are drawn round Nb, and the bonds of K, Rb and Tl are left out.

S4, with 30 atoms in the cell that was calculated:
P1; a 5.643, b 5.645, c 13.959, α 81.8, β 81.9, γ 88.1
K 0.332 0.837 0.297
K 0.832 0.336 0.297
Rb 0.230 0.737 0.611
Rb 0.188 0.191 0.797
Nb 0.126 0.630 0.963
Nb 0.393 0.399 0.151
Nb 0.788 0.791 0.450
Nb 0.624 0.131 0.963
Nb 0.893 0.899 0.151
Nb 0.287 0.293 0.451
Tl 0.680 0.690 0.802
Tl 0.740 0.241 0.604
O 0.619 0.124 0.123
O 0.210 0.686 0.830
O 0.902 0.907 0.991
O 0.520 0.025 0.436
O 0.116 0.120 0.148
O 0.325 0.327 0.285
O 0.900 0.409 0.966
O 0.020 0.028 0.440
O 0.733 0.719 0.583
O 0.118 0.624 0.123
O 0.684 0.221 0.832
O 0.396 0.403 0.995
O 0.024 0.528 0.432
O 0.616 0.621 0.148
O 0.823 0.830 0.284
O 0.404 0.905 0.964
O 0.524 0.525 0.438
O 0.220 0.241 0.584
K has 11 O at 2.67–3.02 Å; Rb has 8 or 9 O at 2.81–3.29 Å; Nb has 6 O at 1.80–2.28 Å; Tl has 7 or 9 O at 2.62–3.20 Å (uncounted ones from 3.19).
Volume 14.52 Å³/atom. Energy +0.6 meV/atom.
By those neighbours, the K polyhedra share corners and faces with one another and form sheets; the Rb polyhedra share corners and edges with one another and form sheets; the Nb polyhedra share corners and edges with one another and form sheets; the Tl polyhedra share corners and edges with one another and form sheets. All the bonds between cations and anions together form a three-dimensional network.

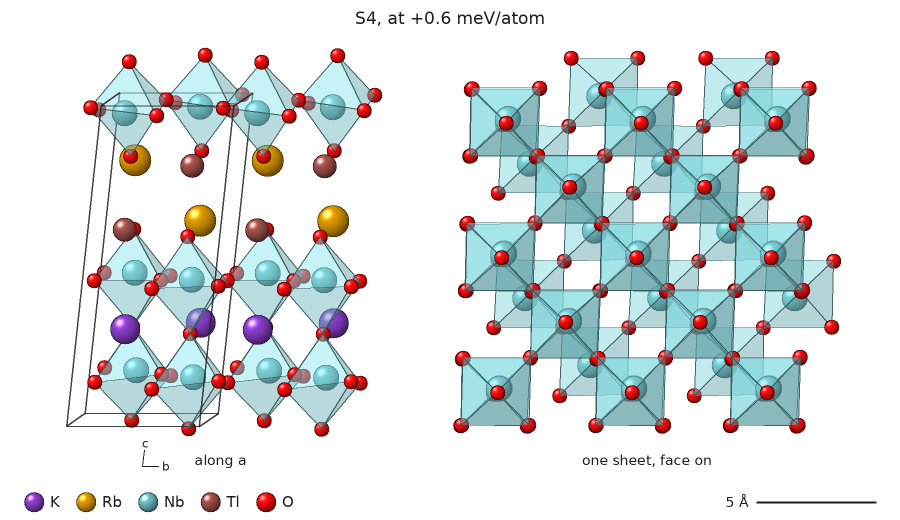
S4, at +0.6 meV/atom, seen along a (left) and as one sheet, face on (right), with its conventional cell outlined. Polyhedra are drawn round Nb, and the bonds of K, Rb and Tl are left out.

S5, with 45 atoms in the cell that was calculated:
P1; a 5.647, b 8.841, c 14.297, α 73.4, β 82.9, γ 73.3
K 0.935 0.432 0.704
K 0.603 0.098 0.704
K 0.267 0.766 0.704
Rb 0.793 0.005 0.203
Rb 0.298 0.904 0.389
Rb 0.122 0.343 0.205
Nb 0.323 0.071 0.039
Nb 0.402 0.375 0.850
Nb 0.442 0.505 0.553
Nb 0.989 0.739 0.036
Nb 0.069 0.043 0.850
Nb 0.110 0.170 0.550
Nb 0.659 0.405 0.036
Nb 0.735 0.710 0.849
Nb 0.774 0.839 0.550
Tl 0.956 0.574 0.397
Tl 0.616 0.250 0.399
Tl 0.467 0.664 0.198
O 0.278 0.174 0.877
O 0.281 0.031 0.171
O 0.448 0.275 0.007
O 0.634 0.650 0.568
O 0.774 0.189 0.852
O 0.784 0.753 0.716
O 0.619 0.925 0.033
O 0.133 0.653 0.561
O 0.487 0.552 0.419
O 0.945 0.841 0.877
O 0.926 0.693 0.168
O 0.112 0.942 0.008
O 0.306 0.316 0.566
O 0.440 0.856 0.852
O 0.450 0.418 0.716
O 0.288 0.593 0.035
O 0.803 0.320 0.562
O 0.149 0.221 0.417
O 0.611 0.508 0.876
O 0.612 0.369 0.168
O 0.783 0.608 0.005
O 0.969 0.984 0.565
O 0.107 0.522 0.852
O 0.117 0.085 0.716
O 0.954 0.257 0.035
O 0.467 0.987 0.562
O 0.805 0.883 0.417
K has 11 O at 2.67–3.01 Å; Rb has 8 or 9 O at 2.81–3.29 Å; Nb has 6 O at 1.79–2.27 Å; Tl has 7 or 8 O at 2.65–3.16 Å (uncounted ones from 3.18).
Volume 14.54 Å³/atom. Energy +0.6 meV/atom.
By those neighbours, the K polyhedra share corners and faces with one another and form sheets; the Rb polyhedra share corners, edges and faces with one another and form sheets; the Nb polyhedra share corners and edges with one another and form sheets; the Tl polyhedra share corners, edges and faces with one another and form sheets. All the bonds between cations and anions together form a three-dimensional network.

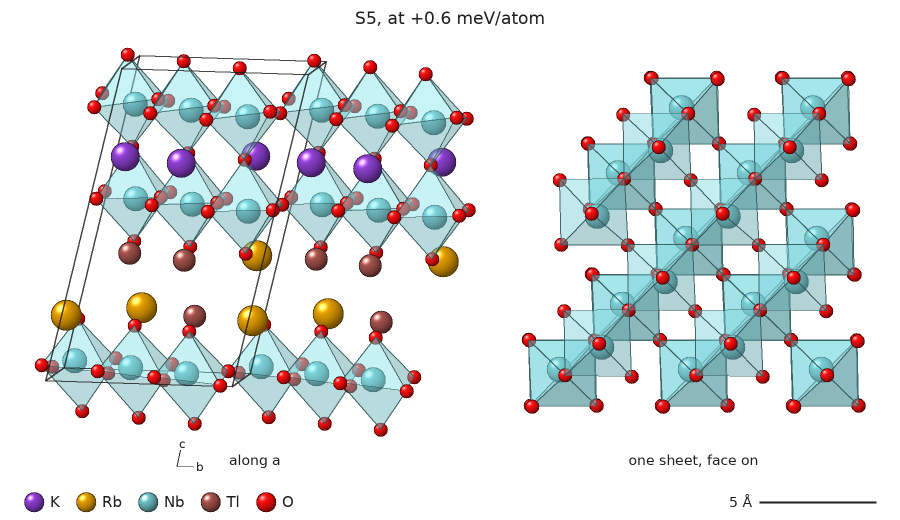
S5, at +0.6 meV/atom, seen along a (left) and as one sheet, face on (right), with its conventional cell outlined. Polyhedra are drawn round Nb, and the bonds of K, Rb and Tl are left out.

S6, with 45 atoms in the cell that was calculated:
P1; a 5.646, b 8.841, c 14.339, α 73.0, β 82.8, γ 73.2
K 0.757 0.507 0.290
K 0.090 0.840 0.290
K 0.422 0.173 0.290
Rb 0.901 0.938 0.790
Rb 0.726 0.362 0.606
Rb 0.565 0.606 0.790
Nb 0.367 0.872 0.957
Nb 0.954 0.231 0.145
Nb 0.250 0.432 0.443
Nb 0.701 0.204 0.957
Nb 0.288 0.565 0.144
Nb 0.584 0.765 0.443
Nb 0.031 0.538 0.958
Nb 0.621 0.899 0.144
Nb 0.915 0.100 0.444
Tl 0.405 0.028 0.596
Tl 0.220 0.273 0.798
Tl 0.074 0.695 0.595
O 0.584 0.419 0.142
O 0.412 0.913 0.825
O 0.735 0.686 0.960
O 0.558 0.283 0.432
O 0.079 0.433 0.118
O 0.907 0.186 0.278
O 0.578 0.001 0.987
O 0.056 0.286 0.428
O 0.875 0.048 0.577
O 0.917 0.752 0.142
O 0.758 0.253 0.824
O 0.070 0.020 0.960
O 0.892 0.618 0.432
O 0.412 0.767 0.118
O 0.240 0.521 0.278
O 0.907 0.335 0.988
O 0.390 0.621 0.426
O 0.217 0.386 0.575
O 0.250 0.085 0.142
O 0.077 0.578 0.826
O 0.403 0.351 0.959
O 0.222 0.949 0.433
O 0.744 0.101 0.117
O 0.574 0.854 0.278
O 0.241 0.668 0.987
O 0.719 0.954 0.428
O 0.544 0.714 0.576
K has 11 O at 2.68–3.00 Å; Rb has 8 or 9 O at 2.78–3.27 Å; Nb has 6 O at 1.80–2.27 Å; Tl has 8 or 9 O at 2.64–3.22 Å.
Volume 14.55 Å³/atom. Energy +0.6 meV/atom.
By those neighbours, the K polyhedra share corners and faces with one another and form sheets; the Rb polyhedra share corners, edges and faces with one another and form sheets; the Nb polyhedra share corners and edges with one another and form sheets; the Tl polyhedra share corners, edges and faces with one another and form sheets. All the bonds between cations and anions together form a three-dimensional network.

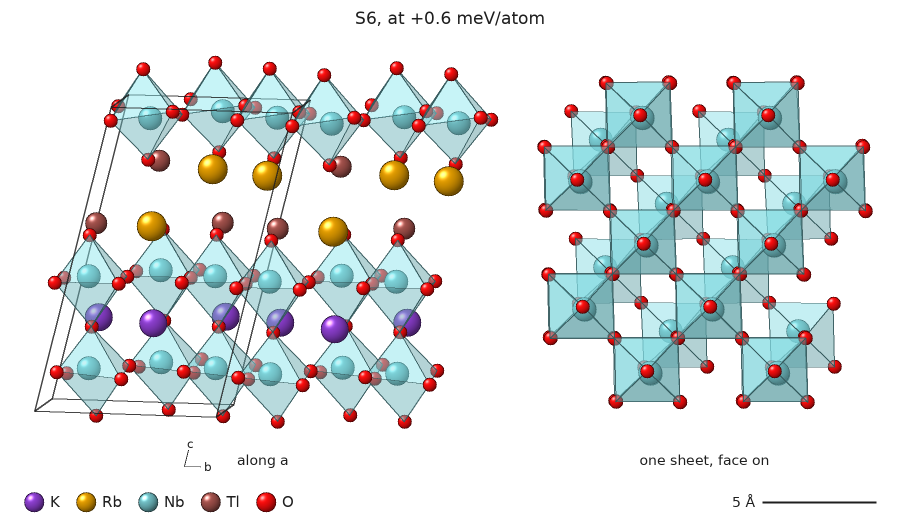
S6, at +0.6 meV/atom, seen along a (left) and as one sheet, face on (right), with its conventional cell outlined. Polyhedra are drawn round Nb, and the bonds of K, Rb and Tl are left out.

S7, with 60 atoms in the cell that was calculated:
P1; a 8.116, b 8.843, c 14.323, α 73.1, β 84.5, γ 62.7
K 0.632 0.757 0.985
K 0.382 0.257 0.985
K 0.132 0.756 0.985
K 0.881 0.257 0.985
Rb 0.908 0.095 0.301
Rb 0.773 0.758 0.485
Rb 0.517 0.263 0.485
Rb 0.022 0.260 0.486
Nb 0.762 0.930 0.139
Nb 0.923 0.926 0.651
Nb 0.982 0.581 0.840
Nb 0.513 0.428 0.139
Nb 0.674 0.424 0.654
Nb 0.733 0.079 0.840
Nb 0.261 0.931 0.136
Nb 0.424 0.924 0.653
Nb 0.482 0.580 0.840
Nb 0.011 0.430 0.138
Nb 0.173 0.426 0.653
Nb 0.232 0.081 0.839
Tl 0.637 0.609 0.291
Tl 0.394 0.102 0.291
Tl 0.287 0.750 0.493
Tl 0.144 0.603 0.291
O 0.030 0.934 0.127
O 0.657 0.187 0.123
O 0.791 0.859 0.271
O 0.646 0.924 0.655
O 0.886 0.997 0.519
O 0.015 0.660 0.683
O 0.761 0.581 0.838
O 0.890 0.844 0.813
O 0.018 0.513 0.974
O 0.780 0.435 0.127
O 0.408 0.687 0.123
O 0.540 0.364 0.272
O 0.396 0.425 0.656
O 0.634 0.496 0.522
O 0.767 0.159 0.683
O 0.511 0.081 0.838
O 0.640 0.343 0.814
O 0.769 0.011 0.974
O 0.531 0.934 0.127
O 0.157 0.188 0.122
O 0.290 0.865 0.270
O 0.146 0.922 0.655
O 0.388 0.987 0.521
O 0.518 0.659 0.684
O 0.261 0.581 0.838
O 0.389 0.844 0.814
O 0.518 0.512 0.974
O 0.281 0.434 0.128
O 0.909 0.686 0.123
O 0.041 0.358 0.272
O 0.897 0.422 0.656
O 0.138 0.489 0.521
O 0.267 0.159 0.683
O 0.011 0.081 0.838
O 0.139 0.344 0.814
O 0.269 0.012 0.974
K has 11 or 12 O at 2.68–3.23 Å (uncounted ones from 3.22); Rb has 8 or 9 O at 2.78–3.30 Å; Nb has 6 O at 1.79–2.27 Å; Tl has 8 or 9 O at 2.65–3.22 Å (uncounted ones from 3.25).
Volume 14.55 Å³/atom. Energy +0.6 meV/atom.
By those neighbours, the K polyhedra share corners and faces with one another and form sheets; the Rb polyhedra share corners, edges and faces with one another and form sheets; the Nb polyhedra share corners and edges with one another and form sheets; the Tl polyhedra share corners, edges and faces with one another and form sheets. All the bonds between cations and anions together form a three-dimensional network.

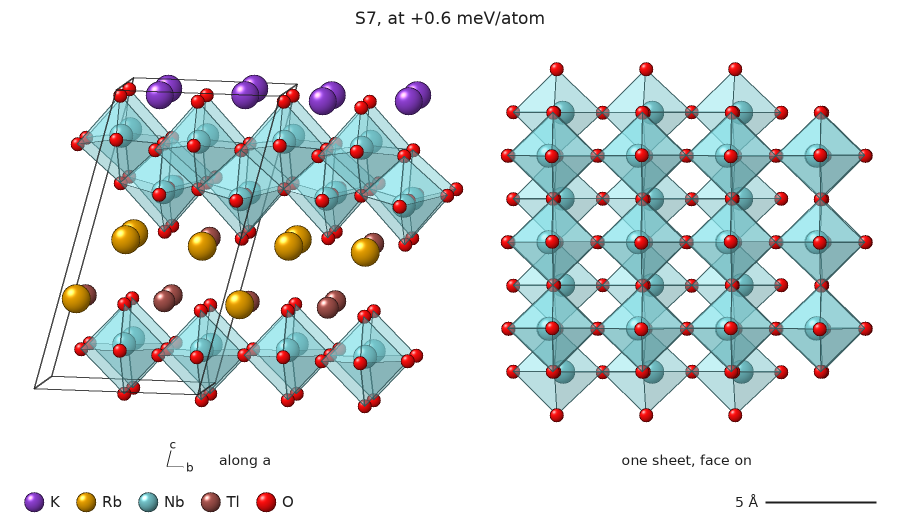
S7, at +0.6 meV/atom, seen along a (left) and as one sheet, face on (right), with its conventional cell outlined. Polyhedra are drawn round Nb, and the bonds of K, Rb and Tl are left out.

S8, with 60 atoms in the cell that was calculated:
P1; a 4.056, b 14.340, c 15.717, α 106.2, β 90.0, γ 95.6
K 0.535 0.705 0.052
K 0.536 0.704 0.301
K 0.536 0.705 0.552
K 0.536 0.705 0.802
Rb 0.428 0.388 0.969
Rb 0.819 0.203 0.055
Rb 0.819 0.206 0.304
Rb 0.817 0.206 0.554
Nb 0.289 0.038 0.886
Nb 0.062 0.851 0.964
Nb 0.969 0.553 0.888
Nb 0.290 0.037 0.137
Nb 0.062 0.849 0.213
Nb 0.968 0.550 0.136
Nb 0.290 0.037 0.386
Nb 0.062 0.849 0.463
Nb 0.969 0.552 0.388
Nb 0.290 0.036 0.635
Nb 0.062 0.850 0.714
Nb 0.969 0.552 0.639
Tl 0.842 0.196 0.796
Tl 0.403 0.400 0.226
Tl 0.404 0.400 0.476
Tl 0.404 0.397 0.726
O 0.139 0.876 0.095
O 0.284 0.171 0.920
O 0.209 0.007 0.753
O 0.014 0.567 0.016
O 0.621 0.853 0.964
O 0.066 0.717 0.929
O 0.733 0.035 0.885
O 0.511 0.563 0.889
O 0.957 0.420 0.852
O 0.139 0.875 0.345
O 0.287 0.169 0.170
O 0.211 0.007 0.003
O 0.019 0.565 0.266
O 0.620 0.851 0.214
O 0.065 0.715 0.179
O 0.734 0.034 0.135
O 0.511 0.561 0.140
O 0.954 0.417 0.102
O 0.140 0.876 0.595
O 0.286 0.168 0.420
O 0.210 0.006 0.253
O 0.019 0.567 0.516
O 0.620 0.851 0.464
O 0.066 0.715 0.429
O 0.733 0.033 0.386
O 0.511 0.562 0.390
O 0.960 0.418 0.354
O 0.140 0.877 0.845
O 0.281 0.168 0.670
O 0.211 0.005 0.503
O 0.019 0.568 0.766
O 0.620 0.852 0.714
O 0.065 0.716 0.679
O 0.734 0.034 0.636
O 0.511 0.563 0.640
O 0.959 0.419 0.604
K has 11 or 12 O at 2.68–3.23 Å (uncounted ones from 3.22); Rb has 8 or 9 O at 2.79–3.33 Å; Nb has 6 O at 1.79–2.27 Å; Tl has 8 or 9 O at 2.64–3.20 Å (uncounted ones from 3.21).
Volume 14.55 Å³/atom. Energy +0.7 meV/atom.
By those neighbours, the K polyhedra share corners and faces with one another and form sheets; the Rb polyhedra share corners, edges and faces with one another and form chains; the Nb polyhedra share corners and edges with one another and form sheets; the Tl polyhedra share corners, edges and faces with one another and form chains. All the bonds between cations and anions together form a three-dimensional network.

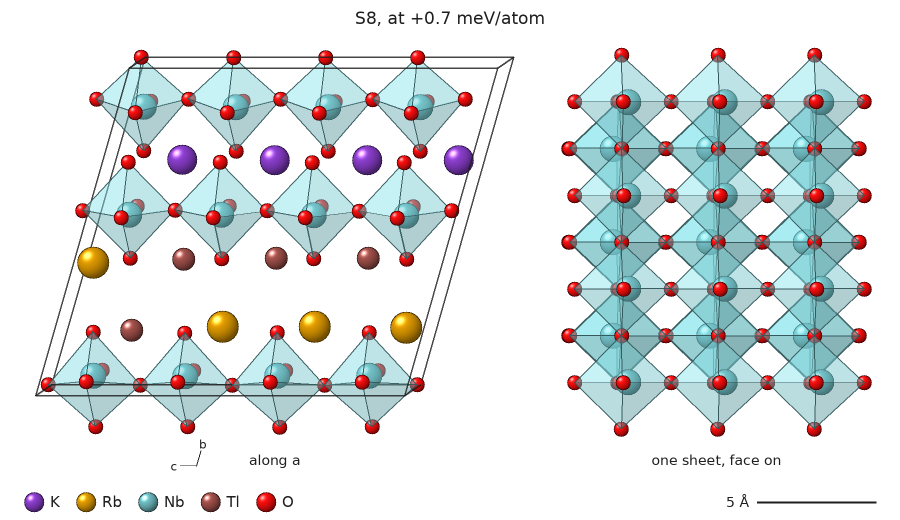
S8, at +0.7 meV/atom, seen along a (left) and as one sheet, face on (right), with its conventional cell outlined. Polyhedra are drawn round Nb, and the bonds of K, Rb and Tl are left out.

S9, with 60 atoms in the cell that was calculated:
P1; a 5.645, b 11.289, c 13.959, α 81.9, β 81.8, γ 88.1
K 0.161 0.835 0.703
K 0.661 0.584 0.703
K 0.161 0.335 0.703
K 0.663 0.085 0.703
Rb 0.764 0.639 0.389
Rb 0.805 0.910 0.204
Rb 0.263 0.386 0.388
Rb 0.807 0.405 0.202
Nb 0.369 0.939 0.036
Nb 0.600 0.804 0.850
Nb 0.207 0.109 0.550
Nb 0.867 0.688 0.038
Nb 0.100 0.554 0.850
Nb 0.705 0.856 0.551
Nb 0.368 0.437 0.038
Nb 0.599 0.304 0.849
Nb 0.204 0.606 0.550
Nb 0.867 0.189 0.037
Nb 0.100 0.054 0.849
Nb 0.705 0.358 0.548
Tl 0.251 0.884 0.398
Tl 0.309 0.155 0.202
Tl 0.313 0.664 0.196
Tl 0.757 0.128 0.397
O 0.875 0.691 0.878
O 0.310 0.896 0.168
O 0.091 0.050 0.008
O 0.970 0.740 0.567
O 0.878 0.943 0.852
O 0.670 0.838 0.716
O 0.590 0.051 0.034
O 0.975 0.989 0.560
O 0.278 0.136 0.418
O 0.374 0.442 0.878
O 0.782 0.660 0.171
O 0.596 0.802 0.005
O 0.469 0.489 0.566
O 0.378 0.693 0.853
O 0.169 0.589 0.717
O 0.093 0.798 0.035
O 0.470 0.740 0.561
O 0.769 0.887 0.417
O 0.875 0.192 0.877
O 0.311 0.394 0.171
O 0.090 0.549 0.010
O 0.972 0.240 0.565
O 0.877 0.443 0.852
O 0.669 0.339 0.716
O 0.588 0.551 0.036
O 0.969 0.489 0.561
O 0.262 0.638 0.418
O 0.374 0.941 0.877
O 0.778 0.160 0.168
O 0.596 0.303 0.005
O 0.475 0.990 0.567
O 0.377 0.193 0.852
O 0.169 0.089 0.716
O 0.093 0.299 0.035
O 0.472 0.239 0.562
O 0.760 0.387 0.416
K has 11 O at 2.67–3.02 Å; Rb has 8 or 9 O at 2.79–3.26 Å; Nb has 6 O at 1.80–2.30 Å; Tl has 6 to 9 O at 2.59–3.22 Å (uncounted ones from 3.12).
Volume 14.53 Å³/atom. Energy +0.8 meV/atom.
By those neighbours, the K polyhedra share corners and faces with one another and form sheets; the Rb polyhedra share corners, edges and faces with one another and form sheets; the Nb polyhedra share corners and edges with one another and form sheets; the Tl polyhedra share corners, edges and faces with one another and form chains. All the bonds between cations and anions together form a three-dimensional network.

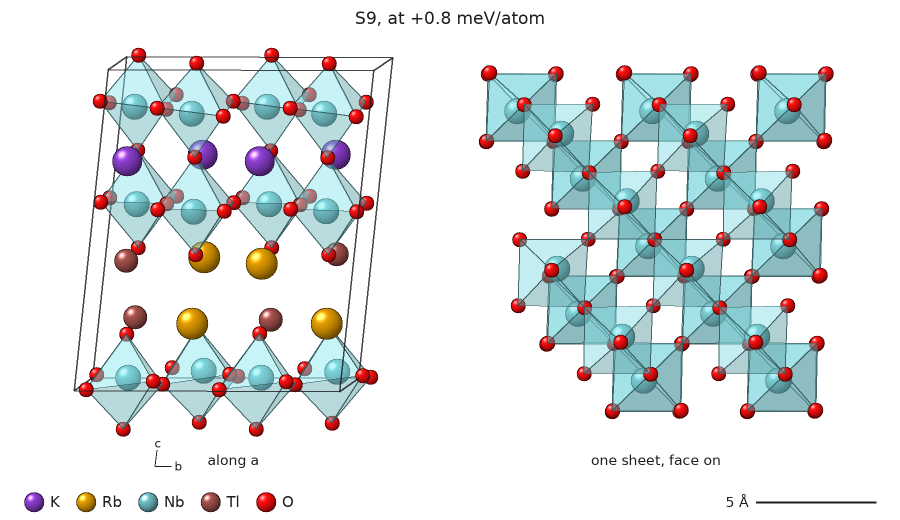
S9, at +0.8 meV/atom, seen along a (left) and as one sheet, face on (right), with its conventional cell outlined. Polyhedra are drawn round Nb, and the bonds of K, Rb and Tl are left out.

S10, with 60 atoms in the cell that was calculated:
P1; a 5.647, b 11.296, c 13.941, α 82.0, β 82.0, γ 88.2
K 0.163 0.834 0.704
K 0.664 0.583 0.704
K 0.163 0.332 0.705
K 0.662 0.083 0.704
Rb 0.307 0.151 0.203
Rb 0.806 0.900 0.204
Rb 0.760 0.133 0.391
Rb 0.805 0.409 0.203
Nb 0.373 0.938 0.036
Nb 0.602 0.803 0.849
Nb 0.205 0.105 0.549
Nb 0.871 0.688 0.036
Nb 0.103 0.552 0.850
Nb 0.706 0.856 0.550
Nb 0.372 0.437 0.038
Nb 0.603 0.302 0.850
Nb 0.206 0.605 0.553
Nb 0.872 0.187 0.039
Nb 0.102 0.053 0.850
Nb 0.705 0.354 0.552
Tl 0.253 0.872 0.398
Tl 0.754 0.627 0.397
Tl 0.250 0.385 0.397
Tl 0.312 0.658 0.201
O 0.878 0.691 0.876
O 0.309 0.898 0.168
O 0.098 0.050 0.008
O 0.974 0.738 0.567
O 0.880 0.942 0.852
O 0.672 0.838 0.715
O 0.595 0.050 0.036
O 0.972 0.988 0.561
O 0.258 0.139 0.417
O 0.378 0.440 0.876
O 0.785 0.658 0.168
O 0.600 0.802 0.004
O 0.476 0.488 0.566
O 0.381 0.692 0.851
O 0.173 0.587 0.715
O 0.097 0.798 0.034
O 0.473 0.738 0.563
O 0.772 0.882 0.417
O 0.878 0.191 0.877
O 0.307 0.401 0.169
O 0.095 0.550 0.007
O 0.970 0.237 0.568
O 0.881 0.442 0.852
O 0.671 0.337 0.716
O 0.594 0.550 0.033
O 0.975 0.487 0.561
O 0.273 0.638 0.419
O 0.377 0.941 0.876
O 0.807 0.155 0.171
O 0.599 0.300 0.007
O 0.473 0.989 0.564
O 0.381 0.191 0.852
O 0.172 0.087 0.716
O 0.096 0.299 0.034
O 0.470 0.238 0.562
O 0.771 0.383 0.418
K has 11 or 12 O at 2.68–3.22 Å (uncounted ones from 3.22); Rb has 8 or 9 O at 2.78–3.27 Å; Nb has 6 O at 1.79–2.28 Å; Tl has 7 to 9 O at 2.62–3.20 Å (uncounted ones from 3.23).
Volume 14.53 Å³/atom. Energy +0.9 meV/atom.
By those neighbours, the K polyhedra share corners and faces with one another and form sheets; the Rb polyhedra share corners, edges and faces with one another and form sheets; the Nb polyhedra share corners and edges with one another and form sheets; the Tl polyhedra share corners, edges and faces with one another and form sheets. All the bonds between cations and anions together form a three-dimensional network.

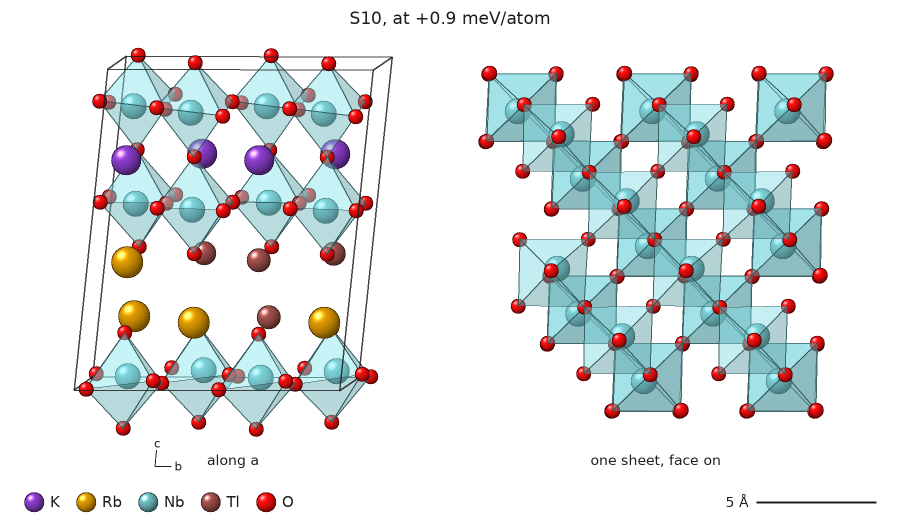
S10, at +0.9 meV/atom, seen along a (left) and as one sheet, face on (right), with its conventional cell outlined. Polyhedra are drawn round Nb, and the bonds of K, Rb and Tl are left out.

S11, with 60 atoms in the cell that was calculated:
P1; a 5.644, b 11.288, c 13.967, α 82.4, β 81.9, γ 88.2
K 0.163 0.835 0.703
K 0.662 0.584 0.703
K 0.162 0.334 0.703
K 0.664 0.085 0.703
Rb 0.302 0.156 0.205
Rb 0.765 0.634 0.387
Rb 0.804 0.909 0.204
Rb 0.267 0.386 0.386
Nb 0.372 0.942 0.035
Nb 0.602 0.805 0.849
Nb 0.207 0.107 0.549
Nb 0.870 0.691 0.036
Nb 0.101 0.555 0.849
Nb 0.706 0.855 0.550
Nb 0.368 0.440 0.037
Nb 0.601 0.305 0.849
Nb 0.205 0.604 0.550
Nb 0.870 0.191 0.037
Nb 0.101 0.056 0.849
Nb 0.707 0.356 0.549
Tl 0.250 0.878 0.400
Tl 0.317 0.665 0.194
Tl 0.753 0.129 0.399
Tl 0.817 0.411 0.195
O 0.876 0.693 0.877
O 0.307 0.905 0.167
O 0.097 0.054 0.006
O 0.972 0.738 0.567
O 0.879 0.944 0.851
O 0.671 0.839 0.715
O 0.595 0.054 0.033
O 0.976 0.988 0.560
O 0.273 0.134 0.416
O 0.376 0.443 0.877
O 0.792 0.659 0.169
O 0.597 0.804 0.006
O 0.470 0.488 0.566
O 0.379 0.694 0.852
O 0.170 0.589 0.716
O 0.095 0.802 0.034
O 0.471 0.738 0.561
O 0.770 0.882 0.417
O 0.876 0.193 0.876
O 0.290 0.408 0.169
O 0.094 0.554 0.007
O 0.973 0.237 0.566
O 0.879 0.444 0.852
O 0.670 0.339 0.716
O 0.591 0.553 0.035
O 0.970 0.487 0.562
O 0.262 0.634 0.418
O 0.377 0.943 0.876
O 0.804 0.158 0.168
O 0.594 0.304 0.007
O 0.476 0.989 0.565
O 0.378 0.194 0.852
O 0.171 0.088 0.715
O 0.092 0.304 0.033
O 0.473 0.237 0.562
O 0.764 0.384 0.418
K has 11 O at 2.68–3.02 Å; Rb has 8 or 9 O at 2.78–3.29 Å; Nb has 6 O at 1.80–2.29 Å; Tl has 8 or 9 O at 2.64–3.20 Å.
Volume 14.55 Å³/atom. Energy +0.9 meV/atom.
By those neighbours, the K polyhedra share corners and faces with one another and form sheets; the Rb polyhedra share corners, edges and faces with one another and form sheets; the Nb polyhedra share corners and edges with one another and form sheets; the Tl polyhedra share corners, edges and faces with one another and form sheets. All the bonds between cations and anions together form a three-dimensional network.

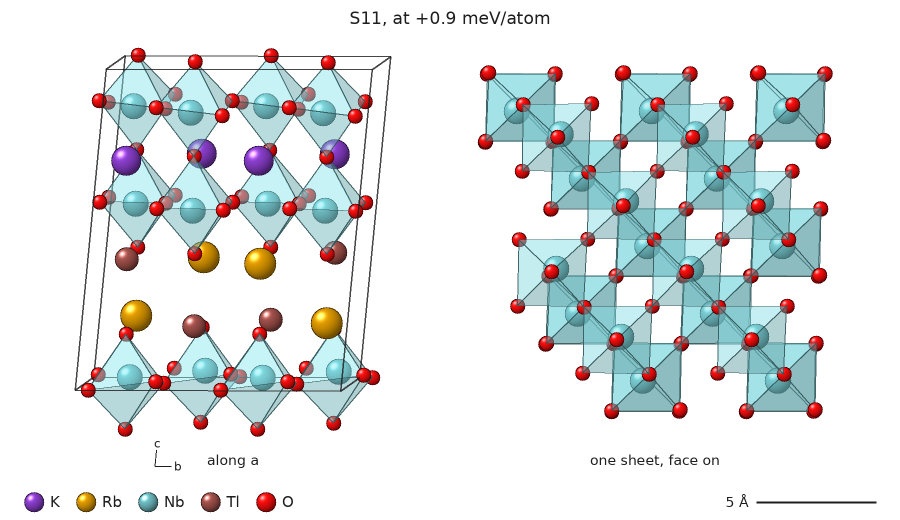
S11, at +0.9 meV/atom, seen along a (left) and as one sheet, face on (right), with its conventional cell outlined. Polyhedra are drawn round Nb, and the bonds of K, Rb and Tl are left out.

S12, with 60 atoms in the cell that was calculated:
P1; a 5.644, b 11.291, c 13.970, α 81.9, β 82.1, γ 88.1
K 0.154 0.334 0.704
K 0.653 0.583 0.703
K 0.153 0.831 0.704
K 0.654 0.083 0.704
Rb 0.299 0.651 0.203
Rb 0.753 0.635 0.389
Rb 0.253 0.889 0.388
Rb 0.797 0.397 0.206
Nb 0.365 0.437 0.037
Nb 0.593 0.801 0.851
Nb 0.197 0.606 0.549
Nb 0.863 0.685 0.040
Nb 0.094 0.051 0.850
Nb 0.695 0.853 0.552
Nb 0.361 0.935 0.038
Nb 0.593 0.302 0.849
Nb 0.196 0.104 0.553
Nb 0.864 0.187 0.035
Nb 0.092 0.552 0.850
Nb 0.697 0.356 0.550
Tl 0.243 0.372 0.400
Tl 0.806 0.916 0.196
Tl 0.304 0.161 0.199
Tl 0.744 0.127 0.398
O 0.868 0.690 0.878
O 0.301 0.398 0.168
O 0.090 0.549 0.008
O 0.966 0.239 0.567
O 0.871 0.941 0.853
O 0.661 0.836 0.717
O 0.586 0.047 0.035
O 0.962 0.487 0.562
O 0.250 0.637 0.417
O 0.369 0.939 0.878
O 0.801 0.649 0.172
O 0.587 0.798 0.009
O 0.462 0.488 0.565
O 0.371 0.191 0.852
O 0.162 0.087 0.716
O 0.088 0.297 0.035
O 0.459 0.737 0.563
O 0.750 0.886 0.419
O 0.868 0.189 0.877
O 0.285 0.903 0.171
O 0.087 0.049 0.007
O 0.960 0.737 0.567
O 0.870 0.441 0.853
O 0.662 0.337 0.716
O 0.588 0.548 0.036
O 0.960 0.988 0.562
O 0.263 0.135 0.420
O 0.368 0.440 0.877
O 0.787 0.151 0.168
O 0.590 0.300 0.006
O 0.461 0.987 0.569
O 0.371 0.691 0.853
O 0.161 0.587 0.717
O 0.085 0.799 0.035
O 0.464 0.238 0.562
O 0.760 0.384 0.417
K has 11 O at 2.67–3.02 Å; Rb has 8 or 9 O at 2.80–3.30 Å; Nb has 5 or 6 O at 1.79–2.28 Å (uncounted ones from 2.31); Tl has 7 or 8 O at 2.63–3.18 Å (uncounted ones from 3.18).
Volume 14.55 Å³/atom. Energy +1.0 meV/atom.
By those neighbours, the K polyhedra share corners and faces with one another and form sheets; the Rb polyhedra share corners, edges and faces with one another and form chains; the Nb polyhedra share corners and edges with one another and form sheets; the Tl polyhedra share corners, edges and faces with one another and form chains. All the bonds between cations and anions together form a three-dimensional network.

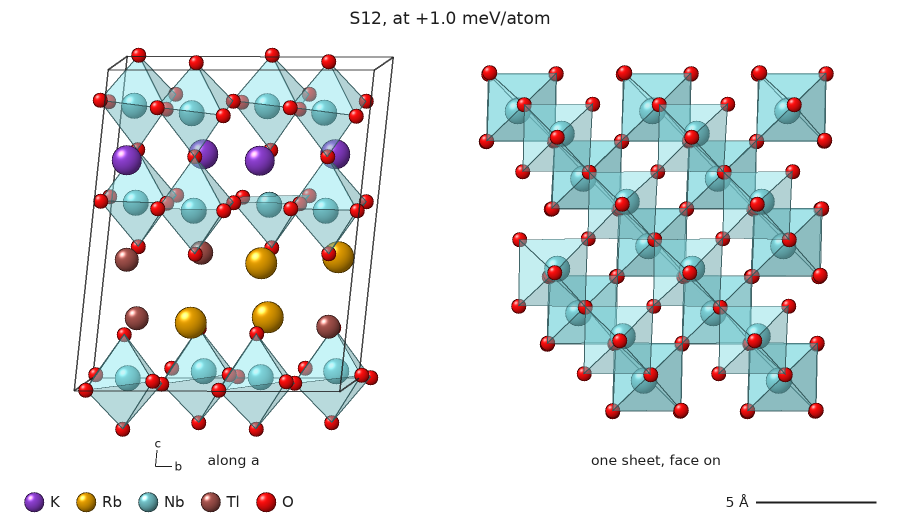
S12, at +1.0 meV/atom, seen along a (left) and as one sheet, face on (right), with its conventional cell outlined. Polyhedra are drawn round Nb, and the bonds of K, Rb and Tl are left out.

S13, with 60 atoms in the cell that was calculated:
P1; a 8.112, b 8.837, c 14.311, α 73.4, β 84.6, γ 62.7
K 0.630 0.759 0.986
K 0.381 0.258 0.986
K 0.130 0.758 0.986
K 0.879 0.259 0.986
Rb 0.905 0.104 0.301
Rb 0.771 0.756 0.485
Rb 0.524 0.258 0.486
Rb 0.154 0.601 0.300
Nb 0.762 0.932 0.140
Nb 0.922 0.925 0.651
Nb 0.981 0.582 0.839
Nb 0.511 0.431 0.140
Nb 0.673 0.424 0.653
Nb 0.732 0.080 0.840
Nb 0.259 0.933 0.137
Nb 0.424 0.924 0.654
Nb 0.482 0.581 0.840
Nb 0.010 0.433 0.139
Nb 0.172 0.425 0.651
Nb 0.231 0.082 0.840
Tl 0.032 0.253 0.492
Tl 0.644 0.608 0.291
Tl 0.391 0.103 0.291
Tl 0.285 0.759 0.493
O 0.028 0.938 0.127
O 0.655 0.191 0.123
O 0.788 0.866 0.272
O 0.646 0.924 0.655
O 0.887 0.990 0.519
O 0.015 0.660 0.681
O 0.760 0.583 0.837
O 0.889 0.845 0.812
O 0.017 0.515 0.973
O 0.778 0.439 0.128
O 0.405 0.691 0.122
O 0.534 0.370 0.273
O 0.395 0.425 0.655
O 0.629 0.499 0.521
O 0.765 0.160 0.681
O 0.510 0.082 0.837
O 0.639 0.345 0.812
O 0.767 0.015 0.973
O 0.529 0.938 0.129
O 0.156 0.190 0.122
O 0.286 0.867 0.271
O 0.146 0.923 0.655
O 0.385 0.989 0.521
O 0.517 0.660 0.683
O 0.260 0.583 0.837
O 0.388 0.845 0.812
O 0.517 0.515 0.973
O 0.279 0.437 0.127
O 0.905 0.690 0.123
O 0.040 0.362 0.271
O 0.897 0.422 0.654
O 0.141 0.482 0.519
O 0.267 0.159 0.683
O 0.010 0.083 0.837
O 0.139 0.345 0.812
O 0.267 0.015 0.973
K has 11 O at 2.68–3.02 Å; Rb has 8 or 9 O at 2.78–3.27 Å; Nb has 5 or 6 O at 1.80–2.28 Å (uncounted ones from 2.30); Tl has 8 or 9 O at 2.65–3.21 Å (uncounted ones from 3.23).
Volume 14.54 Å³/atom. Energy +1.0 meV/atom.
By those neighbours, the K polyhedra share corners and faces with one another and form sheets; the Rb polyhedra share corners, edges and faces with one another and form sheets; the Nb polyhedra share corners and edges with one another and form sheets; the Tl polyhedra share corners, edges and faces with one another and form sheets. All the bonds between cations and anions together form a three-dimensional network.

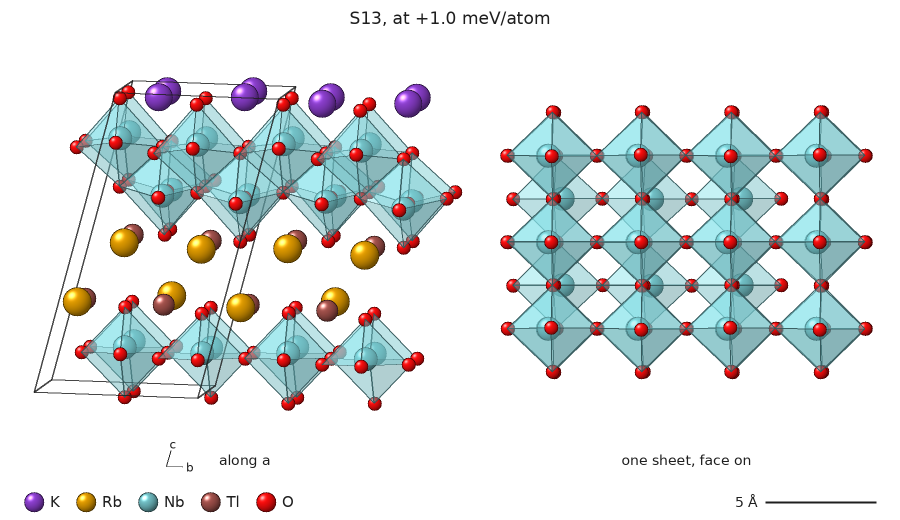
S13, at +1.0 meV/atom, seen along a (left) and as one sheet, face on (right), with its conventional cell outlined. Polyhedra are drawn round Nb, and the bonds of K, Rb and Tl are left out.

S14, with 60 atoms in the cell that was calculated:
P1; a 4.054, b 14.357, c 15.708, α 106.2, β 90.0, γ 95.6
K 0.534 0.703 0.051
K 0.535 0.703 0.300
K 0.535 0.704 0.552
K 0.535 0.704 0.802
Rb 0.424 0.389 0.969
Rb 0.820 0.203 0.056
Rb 0.818 0.207 0.304
Rb 0.426 0.386 0.720
Nb 0.289 0.038 0.887
Nb 0.062 0.850 0.963
Nb 0.966 0.550 0.887
Nb 0.290 0.037 0.136
Nb 0.061 0.849 0.213
Nb 0.966 0.549 0.136
Nb 0.290 0.035 0.385
Nb 0.061 0.849 0.463
Nb 0.967 0.551 0.388
Nb 0.289 0.036 0.635
Nb 0.062 0.850 0.714
Nb 0.967 0.552 0.639
Tl 0.842 0.192 0.798
Tl 0.403 0.402 0.226
Tl 0.405 0.398 0.477
Tl 0.842 0.198 0.546
O 0.139 0.876 0.095
O 0.284 0.170 0.920
O 0.209 0.008 0.753
O 0.012 0.566 0.016
O 0.620 0.853 0.964
O 0.064 0.717 0.929
O 0.734 0.036 0.884
O 0.509 0.562 0.890
O 0.948 0.418 0.853
O 0.139 0.876 0.345
O 0.287 0.168 0.171
O 0.212 0.008 0.003
O 0.016 0.565 0.266
O 0.619 0.851 0.214
O 0.063 0.715 0.179
O 0.734 0.034 0.135
O 0.508 0.561 0.141
O 0.949 0.416 0.102
O 0.140 0.878 0.595
O 0.281 0.167 0.420
O 0.211 0.006 0.254
O 0.017 0.568 0.516
O 0.619 0.851 0.464
O 0.064 0.715 0.429
O 0.735 0.034 0.386
O 0.509 0.562 0.390
O 0.955 0.418 0.355
O 0.140 0.878 0.845
O 0.278 0.169 0.669
O 0.209 0.006 0.503
O 0.013 0.568 0.766
O 0.619 0.853 0.714
O 0.064 0.717 0.680
O 0.735 0.035 0.635
O 0.509 0.563 0.639
O 0.953 0.419 0.603
K has 11 O at 2.67–3.02 Å; Rb has 8 or 9 O at 2.79–3.34 Å; Nb has 6 O at 1.80–2.30 Å; Tl has 7 to 9 O at 2.63–3.21 Å (uncounted ones from 3.17).
Volume 14.56 Å³/atom. Energy +1.1 meV/atom.
By those neighbours, the K polyhedra share corners and faces with one another and form sheets; the Rb polyhedra share corners, edges and faces with one another and form chains; the Nb polyhedra share corners and edges with one another and form sheets; the Tl polyhedra share corners, edges and faces with one another and form chains. All the bonds between cations and anions together form a three-dimensional network.

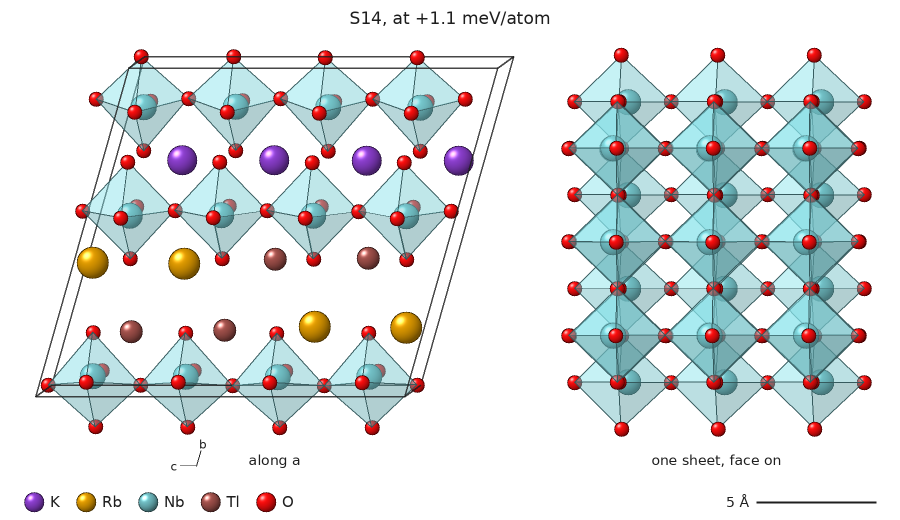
S14, at +1.1 meV/atom, seen along a (left) and as one sheet, face on (right), with its conventional cell outlined. Polyhedra are drawn round Nb, and the bonds of K, Rb and Tl are left out.

S15, with 45 atoms in the cell that was calculated:
P1; a 5.648, b 8.840, c 13.745, α 93.0, β 93.9, γ 106.8
K 0.479 0.991 0.296
K 0.811 0.657 0.297
K 0.145 0.324 0.296
Rb 0.121 0.054 0.797
Rb 0.223 0.365 0.611
Rb 0.787 0.395 0.797
Nb 0.645 0.071 0.963
Nb 0.628 0.315 0.151
Nb 0.024 0.015 0.449
Nb 0.979 0.737 0.964
Nb 0.962 0.981 0.151
Nb 0.353 0.679 0.449
Nb 0.310 0.404 0.962
Nb 0.295 0.648 0.151
Nb 0.690 0.347 0.451
Tl 0.561 0.026 0.603
Tl 0.893 0.704 0.604
Tl 0.450 0.727 0.801
O 0.744 0.122 0.124
O 0.646 0.073 0.831
O 0.530 0.264 0.993
O 0.825 0.165 0.433
O 0.256 0.128 0.148
O 0.624 0.315 0.285
O 0.350 0.922 0.967
O 0.328 0.167 0.439
O 0.028 0.021 0.583
O 0.076 0.788 0.124
O 0.999 0.734 0.832
O 0.866 0.931 0.993
O 0.153 0.832 0.433
O 0.590 0.795 0.148
O 0.959 0.982 0.285
O 0.680 0.590 0.964
O 0.658 0.835 0.440
O 0.352 0.688 0.582
O 0.410 0.455 0.124
O 0.307 0.406 0.830
O 0.196 0.596 0.995
O 0.491 0.499 0.436
O 0.923 0.462 0.149
O 0.292 0.648 0.285
O 0.016 0.256 0.966
O 0.993 0.500 0.437
O 0.706 0.352 0.584
K has 11 or 12 O at 2.67–3.23 Å (uncounted ones from 3.23); Rb has 8 or 9 O at 2.79–3.26 Å; Nb has 6 O at 1.79–2.28 Å; Tl has 7 to 9 O at 2.63–3.20 Å (uncounted ones from 3.21).
Volume 14.53 Å³/atom. Energy +1.1 meV/atom.
By those neighbours, the K polyhedra share corners and faces with one another and form sheets; the Rb polyhedra share corners, edges and faces with one another and form sheets; the Nb polyhedra share corners and edges with one another and form sheets; the Tl polyhedra share corners, edges and faces with one another and form sheets. All the bonds between cations and anions together form a three-dimensional network.

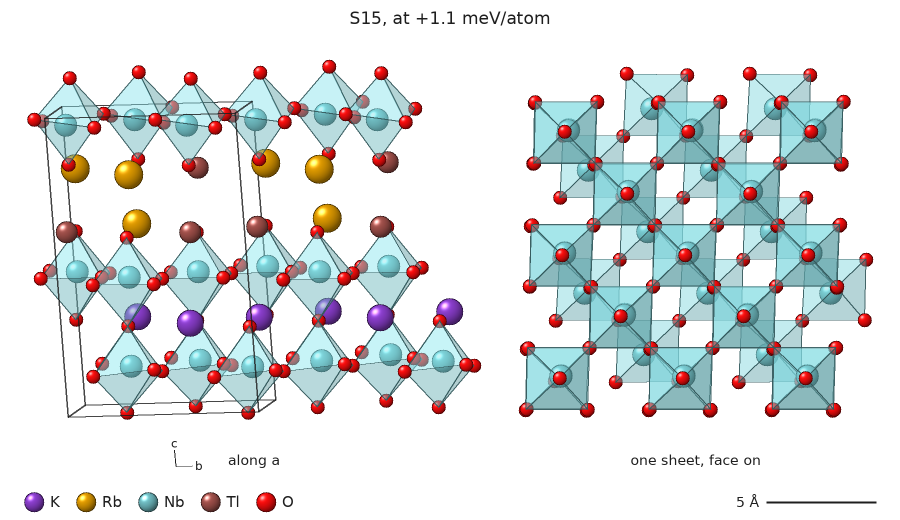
S15, at +1.1 meV/atom, seen along a (left) and as one sheet, face on (right), with its conventional cell outlined. Polyhedra are drawn round Nb, and the bonds of K, Rb and Tl are left out.

S1401, with 60 atoms in the cell that was calculated:
P1; a 9.917, b 10.065, c 10.354, α 88.3, β 75.6, γ 80.8
K 0.432 0.369 0.980
K 0.665 0.833 0.333
K 0.161 0.328 0.343
K 0.100 0.699 0.305
Rb 0.504 0.003 0.993
Rb 0.580 0.634 0.017
Rb 0.907 0.301 0.693
Rb 0.011 0.498 0.000
Nb 0.545 0.235 0.312
Nb 0.452 0.763 0.687
Nb 0.547 0.439 0.643
Nb 0.450 0.559 0.357
Nb 0.880 0.902 0.980
Nb 0.788 0.431 0.359
Nb 0.883 0.105 0.309
Nb 0.782 0.226 0.028
Nb 0.211 0.570 0.640
Nb 0.121 0.100 0.025
Nb 0.219 0.774 0.972
Nb 0.113 0.894 0.693
Tl 0.353 0.160 0.669
Tl 0.850 0.678 0.638
Tl 0.756 0.033 0.644
Tl 0.242 0.965 0.357
O 0.275 0.174 0.955
O 0.724 0.837 0.058
O 0.599 0.287 0.723
O 0.394 0.711 0.281
O 0.341 0.429 0.699
O 0.654 0.570 0.302
O 0.407 0.822 0.867
O 0.593 0.179 0.131
O 0.792 0.081 0.910
O 0.212 0.919 0.090
O 0.558 0.369 0.452
O 0.437 0.628 0.548
O 0.609 0.829 0.608
O 0.050 0.510 0.714
O 0.940 0.951 0.384
O 0.724 0.376 0.951
O 0.679 0.095 0.367
O 0.986 0.235 0.966
O 0.736 0.485 0.542
O 0.927 0.841 0.798
O 0.125 0.751 0.571
O 0.535 0.583 0.760
O 0.894 0.037 0.120
O 0.774 0.297 0.217
O 0.947 0.497 0.293
O 0.384 0.173 0.386
O 0.275 0.622 0.048
O 0.053 0.044 0.615
O 0.015 0.766 0.038
O 0.318 0.903 0.631
O 0.072 0.156 0.207
O 0.258 0.513 0.458
O 0.460 0.416 0.239
O 0.874 0.248 0.429
O 0.225 0.703 0.783
O 0.107 0.965 0.881
K has 4 to 8 O at 2.62–3.27 Å (uncounted ones from 3.30); Rb has 5 to 8 O at 2.69–3.27 Å; Nb has 5 O at 1.77–2.09 Å, not counting any longer bonds; Tl has 5 or 8 O at 2.65–3.20 Å.
Volume 16.47 Å³/atom. Energy +5.0 meV/atom.
By those neighbours, the K polyhedra share corners and edges with one another and form isolated groups; the Rb polyhedra share corners and edges with one another and form sheets; the Nb polyhedra share corners with one another and form chains; the Tl polyhedra share corners and edges with one another and form chains. All the bonds between cations and anions together form a three-dimensional network.

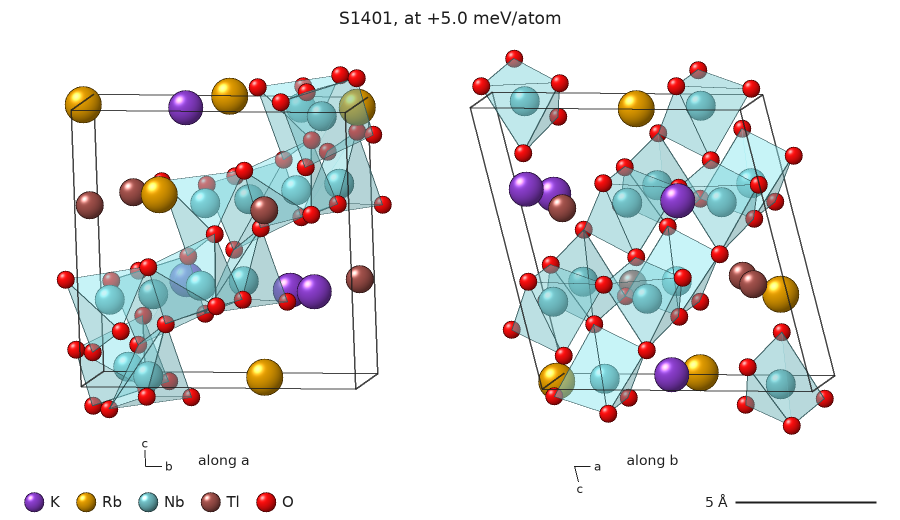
S1401, at +5.0 meV/atom, seen along a (left) and along b (right), with its conventional cell outlined. Polyhedra are drawn round Nb, and the bonds of K, Rb and Tl are left out.

S1464, with 60 atoms in the cell that was calculated:
P1; a 9.542, b 9.873, c 11.516, α 102.4, β 94.1, γ 113.1
K 0.230 0.489 0.982
K 0.420 0.822 0.331
K 0.074 0.486 0.254
K 0.254 0.183 0.410
Rb 0.590 0.837 0.081
Rb 0.586 0.150 0.648
Rb 0.750 0.519 0.016
Rb 0.409 0.159 0.917
Nb 0.396 0.797 0.796
Nb 0.597 0.197 0.211
Nb 0.190 0.860 0.073
Nb 0.473 0.464 0.261
Nb 0.736 0.467 0.458
Nb 0.933 0.867 0.873
Nb 0.523 0.533 0.732
Nb 0.806 0.131 0.938
Nb 0.066 0.125 0.128
Nb 0.272 0.545 0.533
Nb 0.864 0.206 0.401
Nb 0.142 0.805 0.594
Tl 0.944 0.511 0.744
Tl 0.915 0.843 0.340
Tl 0.088 0.169 0.682
Tl 0.727 0.817 0.591
O 0.459 0.590 0.174
O 0.191 0.713 0.140
O 0.862 0.966 0.019
O 0.805 0.360 0.313
O 0.428 0.626 0.848
O 0.007 0.258 0.043
O 0.235 0.714 0.477
O 0.659 0.074 0.313
O 0.405 0.025 0.152
O 0.377 0.529 0.399
O 0.258 0.290 0.199
O 0.296 0.820 0.930
O 0.784 0.269 0.871
O 0.530 0.387 0.796
O 0.191 0.635 0.676
O 0.139 0.029 0.986
O 0.792 0.323 0.526
O 0.337 0.925 0.709
O 0.550 0.345 0.144
O 0.992 0.741 0.963
O 0.735 0.706 0.813
O 0.696 0.157 0.080
O 0.590 0.955 0.862
O 0.644 0.512 0.592
O 0.137 0.958 0.531
O 0.902 0.088 0.491
O 0.529 0.303 0.357
O 0.475 0.706 0.650
O 0.108 0.967 0.193
O 0.676 0.588 0.359
O 0.888 0.028 0.813
O 0.331 0.412 0.613
O 0.080 0.388 0.461
O 0.029 0.836 0.737
O 0.933 0.639 0.514
O 0.962 0.152 0.262
K has 4 to 8 O at 2.59–3.09 Å (uncounted ones from 3.18); Rb has 4 to 8 O at 2.63–3.13 Å (uncounted ones from 3.21); Nb has 5 or 6 O at 1.78–2.29 Å (uncounted ones from 2.30); Tl has 3 to 5 O at 2.44–3.17 Å (uncounted ones from 2.97).
Volume 16.00 Å³/atom. Energy +6.8 meV/atom.
By those neighbours, the K polyhedra share edges and faces with one another and form isolated groups; the Rb polyhedra share edges with one another and form isolated groups; the Nb polyhedra share corners and edges with one another and form sheets; the Tl polyhedra share corners and edges with one another and form isolated groups. All the bonds between cations and anions together form a three-dimensional network.

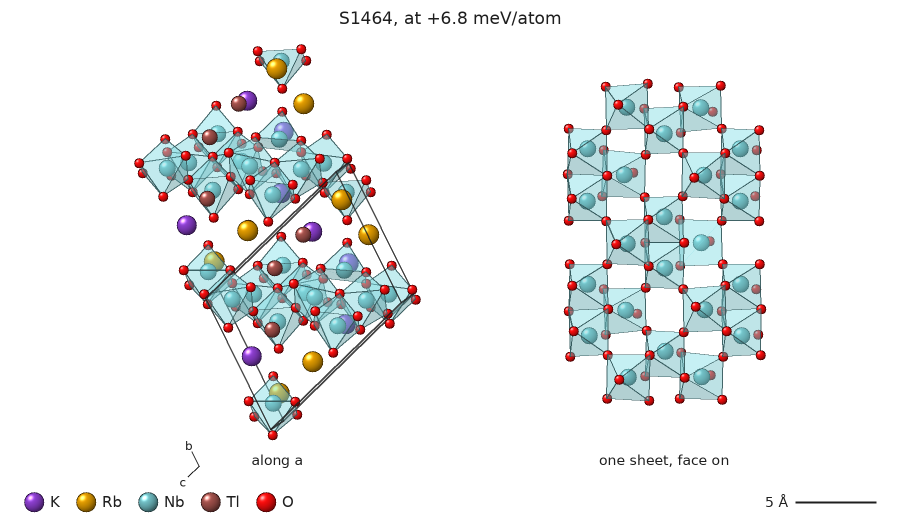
S1464, at +6.8 meV/atom, seen along a (left) and as one sheet, face on (right), with its conventional cell outlined. Polyhedra are drawn round Nb, and the bonds of K, Rb and Tl are left out.

S1473, with 30 atoms in the cell that was calculated:
P1; a 5.423, b 8.831, c 10.324, α 96.7, β 105.2, γ 90.0
K 0.679 0.193 0.352
K 0.523 0.328 0.055
Rb 0.349 0.849 0.691
Rb 0.194 0.985 0.391
Nb 0.541 0.862 0.089
Nb 0.330 0.320 0.659
Nb 0.203 0.506 0.405
Nb 0.995 0.011 0.005
Nb 0.875 0.178 0.744
Nb 0.671 0.662 0.330
Tl 0.862 0.628 0.712
Tl 0.006 0.550 0.025
O 0.310 0.310 0.449
O 0.858 0.455 0.307
O 0.009 0.174 0.589
O 0.339 0.066 0.105
O 0.852 0.018 0.156
O 0.580 0.865 0.296
O 0.984 0.987 0.799
O 0.531 0.120 0.647
O 0.678 0.859 0.938
O 0.014 0.710 0.428
O 0.533 0.650 0.482
O 0.214 0.516 0.611
O 0.649 0.659 0.126
O 0.196 0.805 0.000
O 0.339 0.518 0.253
O 0.677 0.383 0.747
O 0.203 0.323 0.812
O 0.883 0.201 0.950
K has 6 O at 2.63–2.97 Å; Rb has 6 O at 2.69–3.00 Å; Nb has 6 O at 1.88–2.13 Å; Tl has 3 O at 2.49–2.61 Å.
Volume 15.79 Å³/atom. Energy +8.0 meV/atom.
By those neighbours, the K polyhedra share edges with one another and form isolated groups; the Rb polyhedra share edges with one another and form isolated groups; the Nb polyhedra share edges with one another and form sheets; no two Tl share an anion. All the bonds between cations and anions together form a three-dimensional network.

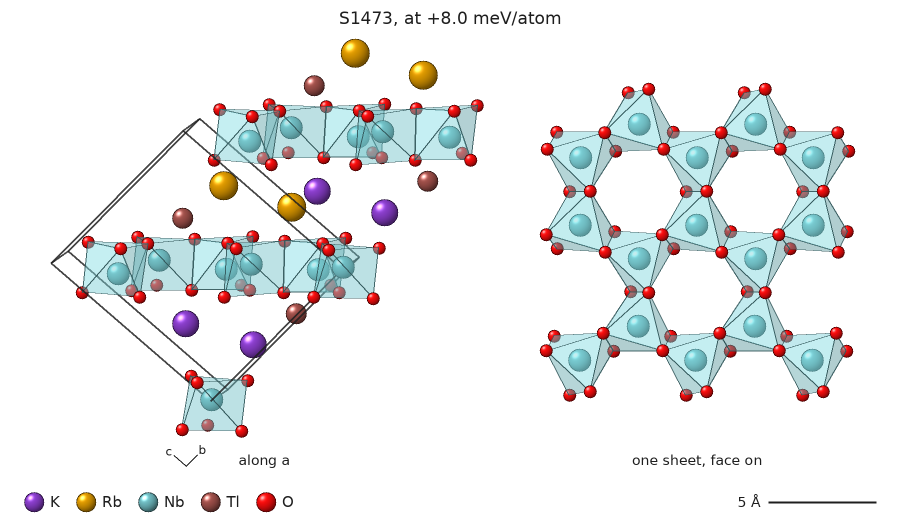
S1473, at +8.0 meV/atom, seen along a (left) and as one sheet, face on (right), with its conventional cell outlined. Polyhedra are drawn round Nb, and the bonds of K, Rb and Tl are left out.

S1475, with 30 atoms in the cell that was calculated:
P1; a 5.428, b 6.918, c 12.848, α 87.9, β 77.8, γ 89.9
K 0.810 0.754 0.162
K 0.235 0.767 0.308
Rb 0.138 0.411 0.494
Rb 0.561 0.422 0.647
Nb 0.401 0.567 0.970
Nb 0.303 0.292 0.176
Nb 0.742 0.229 0.299
Nb 0.632 0.942 0.502
Nb 0.071 0.886 0.630
Nb 0.970 0.621 0.841
Tl 0.901 0.122 0.977
Tl 0.471 0.059 0.830
O 0.104 0.714 0.973
O 0.603 0.142 0.168
O 0.287 0.289 0.030
O 0.069 0.087 0.225
O 0.738 0.227 0.447
O 0.980 0.435 0.254
O 0.450 0.384 0.303
O 0.932 0.798 0.497
O 0.627 0.943 0.355
O 0.395 0.741 0.550
O 0.087 0.896 0.777
O 0.308 0.086 0.581
O 0.769 0.028 0.637
O 0.264 0.473 0.839
O 0.965 0.607 0.693
O 0.730 0.422 0.896
O 0.415 0.575 0.116
O 0.639 0.767 0.913
K has 6 O at 2.63–2.93 Å; Rb has 6 O at 2.68–2.94 Å; Nb has 6 O at 1.89–2.12 Å; Tl has 3 or 5 O at 2.51–3.04 Å (uncounted ones from 3.06).
Volume 15.71 Å³/atom. Energy +8.5 meV/atom.
By those neighbours, the K polyhedra share edges with one another and form chains; the Rb polyhedra share edges with one another and form chains; the Nb polyhedra share edges with one another and form sheets; the Tl polyhedra share corners with one another and form isolated groups. All the bonds between cations and anions together form a three-dimensional network.

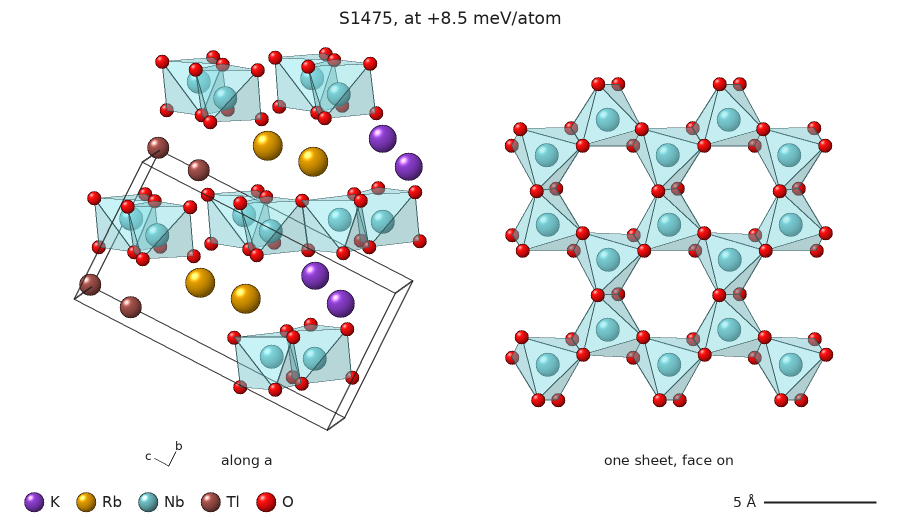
S1475, at +8.5 meV/atom, seen along a (left) and as one sheet, face on (right), with its conventional cell outlined. Polyhedra are drawn round Nb, and the bonds of K, Rb and Tl are left out.

The lowest state's formation energy from the elements is -2.532 eV per atom. It lies at +16.8 meV/atom against the lowest mixture of the competing phases that were tried. At 0 K in this potential, KRbNb3TlO9 is unstable against decomposition into KNbO3, RbNbO3 and NbTlO3. In this potential, at 100, 200, 300, 450, 600 and 750 K KRbNb3TlO9 is unstable, and would split into KNbO3, NbTlO3 and RbNbO3; at 900 K it is within 5 meV/atom of KNbO3, NbTlO3 and RbNbO3, which is taken as too close to call.
